# The Hubbard U and Hund's J: Ba5Eu2Se4O16, polymorph S1

The nominal charges in Ba5Eu2Se4O16 are Ba +2, Eu +3, Se +4 and O -2.

Semilocal functionals spread the electrons of a partly filled d or f shell too far, because each electron partly repels itself. DFT+U adds a penalty on fractional occupations of that shell, and its strength U has to come from somewhere. Here it is calculated in two ways, in VASP 6.6.1 with r²SCAN.

The structure is polymorph S1. These are its lattice vectors in Å, and its atoms with their fractional coordinates:

```
   8.8829    0.0000    0.0046
   0.0000    9.1449    0.0000
  -3.8481    0.0000   11.7012
1 O 0.0352 0.0970 0.5027
2 O 0.5462 0.5861 0.5118
3 O 0.4538 0.0861 0.4882
4 O 0.9648 0.5970 0.4973
5 O 0.8982 0.8791 0.2982
6 O 0.5115 0.3210 0.6978
7 O 0.4763 0.3284 0.3021
8 O 0.1021 0.8707 0.7021
9 O 0.4885 0.8210 0.3022
10 O 0.1018 0.3791 0.7018
11 O 0.8979 0.3707 0.2979
12 O 0.5237 0.8284 0.6979
13 O 0.8305 0.8422 0.7985
14 O 0.1695 0.3422 0.2015
15 O 0.8193 0.3472 0.7889
16 O 0.1807 0.8472 0.2111
17 O 0.3659 0.8805 0.8786
18 O 0.6341 0.3805 0.1214
19 O 0.3633 0.3791 0.8828
20 O 0.6367 0.8791 0.1172
21 O 0.8198 0.1532 0.1551
22 O 0.6271 0.5472 0.8271
23 O 0.3729 0.0472 0.1729
24 O 0.1802 0.6532 0.8449
25 O 0.8255 0.6547 0.1611
26 O 0.6401 0.0477 0.8334
27 O 0.3599 0.5477 0.1666
28 O 0.1745 0.1547 0.8389
29 O 0.2441 0.7978 0.4904
30 O 0.7576 0.8862 0.5174
31 O 0.7559 0.2978 0.5096
32 O 0.2424 0.3862 0.4826
33 Se 0.1663 0.3402 0.8467
34 Se 0.3473 0.8622 0.1740
35 Se 0.6601 0.8624 0.8299
36 Se 0.8304 0.3380 0.1520
37 Se 0.6527 0.3622 0.8260
38 Se 0.8337 0.8402 0.1533
39 Se 0.1696 0.8380 0.8480
40 Se 0.3399 0.3624 0.1701
41 Ba 0.8408 0.5987 0.6773
42 Ba 0.1592 0.0987 0.3227
43 Ba 0.8568 0.0937 0.6829
44 Ba 0.1432 0.5937 0.3171
45 Ba 0.4994 0.6219 0.9990
46 Ba 0.5006 0.1219 0.0010
47 Ba 0.3224 0.5859 0.6594
48 Ba 0.6776 0.0859 0.3406
49 Ba 0.3255 0.0761 0.6668
50 Ba 0.6745 0.5761 0.3332
51 Eu 0.4999 0.3366 0.5012
52 Eu 0.5001 0.8366 0.4988
53 Eu 0.0012 0.3448 0.5009
54 Eu 0.9988 0.8448 0.4991
```

## The U that matches a hybrid functional

A hybrid functional removes part of the same self-interaction error as a U does, with no parameter for each element. So one way to fix U is to ask at which value r²SCAN+U leaves the same moment on the open shell as HSE06 does. That moment measures how far the shell's electrons are shared with its neighbours. All these runs have the cell of 54 atoms, a 2×2×1 k-mesh and a cutoff of 500 eV, so that they can be compared directly. The U has Dudarev's form, in which it stands for U − J. Every run starts from the orbitals at U = 4 eV, directly or through its neighbours in U, and is restarted if it doesn't settle, sometimes from free atoms. The inputs shown are excerpts, and the cycles shown are the last start's last. HSE06 has PRECFOCK = Fast. In the tables of moments, ion 51 is Eu, ion 52 is Eu, ion 53 is Eu, ion 54 is Eu.

### r²SCAN+U at U = 0 eV

```
DAV:  37    -0.865527425973E+03   -0.75449E-04   -0.16390E-04  4000   0.648E-02    0.796E-02
DAV:  38    -0.865527445609E+03   -0.19636E-04   -0.41331E-05  2840   0.346E-02
   1 F= -.86552745E+03 E0= -.86551541E+03  d E =-.240657E-01  mag=    24.0000

 magnetization (x)
# of ion       s       p       d       f       tot
   51       -0.032  -0.193   0.035   5.987   5.797
   52       -0.032  -0.193   0.035   5.987   5.797
   53       -0.032  -0.193   0.036   5.990   5.801
   54       -0.032  -0.193   0.036   5.990   5.801
```

| Spin | Highest filled level (eV) | Lowest empty level (eV) |
| --- | --- | --- |
| 1 | 4.2632 | 4.5284 |
| 2 | 3.2167 | 7.3485 |

The number of filled bands differs between k-points. A band crosses the Fermi level on this mesh, so there is no gap.

### r²SCAN+U at U = 2 eV

```
DAV:  24    -0.864035734305E+03   -0.13410E-03   -0.13939E-04  3270   0.602E-02    0.172E-01
DAV:  25    -0.864035710914E+03    0.23391E-04   -0.47879E-05  3050   0.400E-02
   1 F= -.86403571E+03 E0= -.86403571E+03  d E =-.717560E-10  mag=    24.0000

 magnetization (x)
# of ion       s       p       d       f       tot
   51       -0.032  -0.187   0.034   5.925   5.739
   52       -0.032  -0.187   0.034   5.925   5.739
   53       -0.033  -0.189   0.034   5.930   5.742
   54       -0.033  -0.189   0.034   5.930   5.742
```

| Spin | Highest filled level (eV) | Lowest empty level (eV) |
| --- | --- | --- |
| 1 | 3.9815 | 4.8627 |
| 2 | 3.5597 | 7.3338 |

The gap is 4.8627 − (3.9815) = 0.8812 eV.

### r²SCAN+U at U = 4 eV

```
ENCUT = 500
LASPH = True
LMAXMIX = 6
EDIFF = 5.4e-05
ISMEAR = 0
SIGMA = 0.1
ISPIN = 2
LDAU = True
LDAUTYPE = 2
LDAUL = -1 -1 -1 3
LDAUU = 0 0 0 4
LDAUJ = 0 0 0 0
METAGGA = R2SCAN
ISTART = 0
ICHARG = 2
```

```
DAV:  83    -0.862963743238E+03   -0.58434E-04   -0.23412E-04  4620   0.592E-02    0.849E-01
DAV:  84    -0.862963753366E+03   -0.10128E-04   -0.30378E-05  2990   0.538E-02
   1 F= -.86296375E+03 E0= -.86296375E+03  d E =-.116311E-15  mag=    24.0033

 magnetization (x)
# of ion       s       p       d       f       tot
   51       -0.033  -0.185   0.033   5.901   5.717
   52       -0.033  -0.185   0.033   5.901   5.717
   53       -0.033  -0.187   0.034   5.902   5.715
   54       -0.033  -0.187   0.034   5.902   5.715
```

| Spin | Highest filled level (eV) | Lowest empty level (eV) |
| --- | --- | --- |
| 1 | 3.8222 | 5.5001 |
| 2 | 3.5726 | 7.3297 |

The gap is 5.5001 − (3.8222) = 1.6779 eV.

### r²SCAN+U at U = 6 eV

```
DAV:  19    -0.862120163613E+03   -0.79946E-04   -0.16741E-04  4000   0.465E-02    0.116E-01
DAV:  20    -0.862120159766E+03    0.38476E-05   -0.24185E-05  3050   0.250E-02
   1 F= -.86212016E+03 E0= -.86212016E+03  d E =-.876012E-16  mag=    24.0000

 magnetization (x)
# of ion       s       p       d       f       tot
   51       -0.032  -0.184   0.033   5.893   5.710
   52       -0.032  -0.184   0.033   5.893   5.710
   53       -0.033  -0.185   0.034   5.895   5.711
   54       -0.033  -0.185   0.034   5.895   5.711
```

| Spin | Highest filled level (eV) | Lowest empty level (eV) |
| --- | --- | --- |
| 1 | 3.7429 | 6.2542 |
| 2 | 3.5745 | 7.3259 |

The gap is 6.2542 − (3.7429) = 2.5113 eV.

### r²SCAN+U at U = 8 eV

```
DAV:  18    -0.861425484022E+03   -0.63740E-04   -0.26289E-04  4460   0.685E-02    0.326E-01
DAV:  19    -0.861425481846E+03    0.21767E-05   -0.70021E-05  3200   0.375E-02
   1 F= -.86142548E+03 E0= -.86142548E+03  d E =-.883092E-15  mag=    24.0000

 magnetization (x)
# of ion       s       p       d       f       tot
   51       -0.032  -0.183   0.033   5.895   5.713
   52       -0.032  -0.183   0.033   5.895   5.713
   53       -0.033  -0.183   0.034   5.896   5.714
   54       -0.033  -0.183   0.034   5.896   5.714
```

| Spin | Highest filled level (eV) | Lowest empty level (eV) |
| --- | --- | --- |
| 1 | 3.6984 | 7.1098 |
| 2 | 3.5989 | 7.3250 |

The gap is 7.1098 − (3.6984) = 3.4114 eV.

### r²SCAN+U at U = 10 eV

```
DAV:  19    -0.860841374693E+03   -0.11296E-03   -0.11989E-04  3320   0.578E-02    0.970E-02
DAV:  20    -0.860841412534E+03   -0.37841E-04   -0.94647E-05  3180   0.330E-02
   1 F= -.86084141E+03 E0= -.86084141E+03  d E =-.352328E-12  mag=    24.0000

 magnetization (x)
# of ion       s       p       d       f       tot
   51       -0.032  -0.182   0.033   5.901   5.721
   52       -0.032  -0.182   0.033   5.901   5.721
   53       -0.033  -0.182   0.034   5.902   5.721
   54       -0.033  -0.182   0.034   5.902   5.721
```

| Spin | Highest filled level (eV) | Lowest empty level (eV) |
| --- | --- | --- |
| 1 | 3.6666 | 7.2758 |
| 2 | 3.6419 | 7.3241 |

The gap is 7.2758 − (3.6666) = 3.6092 eV.

### HSE06

```
ENCUT = 500
LASPH = True
LMAXMIX = 6
EDIFF = 0.000216
ISMEAR = 0
SIGMA = 0.1
ISPIN = 2
GGA = PE
LHFCALC = True
HFSCREEN = 0.20787
PRECFOCK = Fast
ISTART = 1
ICHARG = 0
```

```
DAV:   4    -0.500954421352E+03   -0.62740E-04   -0.35593E-04  3744   0.947E-02    0.103E-01
DAV:   5    -0.500954543364E+03   -0.12201E-03   -0.27771E-04  3584   0.960E-02
   1 F= -.50095454E+03 E0= -.50095454E+03  d E =-.841825E-18  mag=    24.0000

 magnetization (x)
# of ion       s       p       d       f       tot
   51        0.004  -0.058   0.028   5.874   5.849
   52        0.004  -0.058   0.028   5.874   5.849
   53        0.004  -0.059   0.028   5.876   5.849
   54        0.004  -0.059   0.028   5.876   5.849
```

| Spin | Highest filled level (eV) | Lowest empty level (eV) |
| --- | --- | --- |
| 1 | 3.1682 | 6.0154 |
| 2 | 2.7784 | 7.6551 |

The gap is 6.0154 − (3.1682) = 2.8472 eV.

### Matching

The gap matches HSE06's at U = 6 + 2 × (2.8472 − 2.5113) / (3.4114 − 2.5113) = 6.75 eV. Between those runs, 0.1 eV of gap is worth 0.22 eV of U.

The gap reaches half of HSE06's at U = 2 + 2 × (1.4236 − 0.8812) / (1.6779 − 0.8812) = 3.36 eV. No shell that gets a U is given a lower one, so that the crystal stays clearly an insulator, as it is in HSE06.

No U of the scan gives Eu the moment that it has in HSE06.

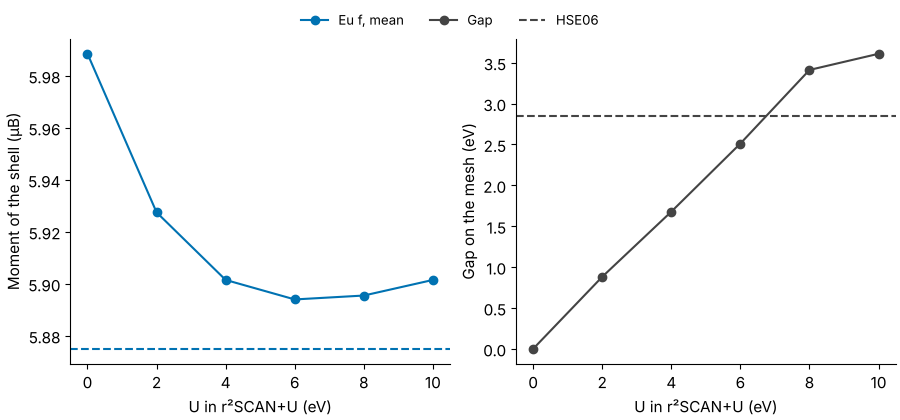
The open shell's moment (left) and the gap (right) in r²SCAN+U against U. The dashed lines are HSE06's values on the same cell and k-mesh.

## Linear response

The exact energy is straight between whole numbers of electrons, and a semilocal functional's is curved. DFT+U assumes that the same should hold for one shell. Linear response measures that curvature. The levels of one atom's shell are lowered by a small amount α, and the shell's electrons N are counted. With the density held the answer is χ₀ = dN/dα, which comes from the orbitals mixing anew, and in a metal also from their refilling. Once the density is self-consistent it is χ, which the electrons' repulsion has made smaller. Then U = 1/χ − 1/χ₀. In VASP the shift is LDAUTYPE = 3, whose LDAUU and LDAUJ lower the two spins' levels. It can't be joined with a U, so the state that answers is plain r²SCAN's. A meta-GGA's potential depends on the kinetic-energy density too, so that is held along with the density. The occupation matrices are held with them, which is why the bare count is read from the table of charges. Only the shifted atom's own answer is inverted, and not the matrix over all sites.

### Eu (atom 53), in a cell of 54 atoms

The cell is the primitive one, which puts the shifted atom's nearest image 8.88 Å away, and the k-mesh is 3×3×3. The shifted atom is made a species of its own, so these outputs number the ions anew, with it as ion 1. Of the other Eu, ion 52 lies 4.43 Å from it, ion 53 lies 6.32 Å from it, ion 54 lies 4.57 Å from it.

The main lines of the ground state's input and its cycles, both from its last start if it needed several, the shell's occupation matrix for each spin, and the charges and moments:

```
ENCUT = 500
LASPH = True
LMAXMIX = 6
EDIFF = 1.62e-05
ISMEAR = 0
SIGMA = 0.1
ISPIN = 2
METAGGA = R2SCAN
LDAU = True
LDAUTYPE = 3
LDAUL = 3 -1 -1 -1 3
LDAUU = 0 0 0 0 0
LDAUJ = 0 0 0 0 0
ISTART = 1
ICHARG = 0
```

```
       N       E                     dE             d eps       ncg     rms          rms(c)
DAV:   1    -0.865522615797E+03   -0.86552E+03   -0.64965E-05 14710   0.122E-02    0.145E-02
DAV:   2    -0.865522615751E+03    0.46042E-07   -0.87394E-06 12560   0.119E-02    0.964E-03
DAV:   3    -0.865522615789E+03   -0.38090E-07   -0.21526E-06 10870   0.732E-03    0.791E-03
DAV:   4    -0.865522616013E+03   -0.22372E-06   -0.94156E-07  9790   0.491E-03    0.645E-03
DAV:   5    -0.865522616223E+03   -0.20985E-06   -0.56810E-07  9340   0.364E-03
   1 F= -.86552262E+03 E0= -.86551488E+03  d E =-.154818E-01  mag=    24.0000
```

```
spin component  1
  0.5934  0.0188 -0.1804 -0.0332  0.2749  0.0573 -0.1451
  0.0188  0.9697  0.0075  0.0017 -0.0150 -0.0019  0.0091
 -0.1804  0.0075  0.8723 -0.0118  0.1189  0.0246 -0.0530
 -0.0332  0.0017 -0.0118  0.9713  0.0267  0.0054 -0.0161
  0.2749 -0.0150  0.1189  0.0267  0.7678 -0.0432  0.1142
  0.0573 -0.0019  0.0246  0.0054 -0.0432  0.9669  0.0236
 -0.1451  0.0091 -0.0530 -0.0161  0.1142  0.0236  0.9083
spin component  2
  0.0190 -0.0010  0.0057  0.0007 -0.0066 -0.0013  0.0019
 -0.0010  0.0008  0.0002 -0.0006  0.0004  0.0018 -0.0002
  0.0057  0.0002  0.0079  0.0000 -0.0004 -0.0002 -0.0030
  0.0007 -0.0006  0.0000  0.0091 -0.0002 -0.0007  0.0013
 -0.0066  0.0004 -0.0004 -0.0002  0.0099  0.0011 -0.0069
 -0.0013  0.0018 -0.0002 -0.0007  0.0011  0.0060 -0.0016
  0.0019 -0.0002 -0.0030  0.0013 -0.0069 -0.0016  0.0160
```

```
 total charge
# of ion       s       p       d       f       tot
    1        1.928   5.312   0.342   6.111  13.693
   52        1.927   5.309   0.331   6.101  13.668
   53        1.927   5.309   0.331   6.101  13.668
   54        1.928   5.312   0.342   6.111  13.693

 magnetization (x)
# of ion       s       p       d       f       tot
    1       -0.032  -0.192   0.035   5.976   5.787
   52       -0.032  -0.193   0.034   5.973   5.783
   53       -0.032  -0.193   0.034   5.973   5.783
   54       -0.032  -0.192   0.035   5.976   5.787
```

The two traces add to 6.0497 + 0.0687 = 6.1184 f electrons. The table of charges is a slightly different projection, and has 6.111. A run with the density held has this input, and a self-consistent one ICHARG = 1 in place of 11:

```
ENCUT = 500
LASPH = True
LMAXMIX = 6
EDIFF = 1.62e-05
ISMEAR = 0
SIGMA = 0.1
ISPIN = 2
METAGGA = R2SCAN
LDAU = True
LDAUTYPE = 3
LDAUL = 3 -1 -1 -1 3
LDAUU = 0.1 0.0 0.0 0.0 0.0
LDAUJ = 0.1 0.0 0.0 0.0 0.0
ISTART = 1
ICHARG = 11
```

With the density held, and LDAUU = 0 and LDAUJ = 0, which should give back the ground state:

```
DAV:   5    -0.865522616581E+03   -0.22730E-07   -0.22440E-07  8680   0.217E-03
DAV:   6    -0.865522616601E+03   -0.19754E-07   -0.20143E-07  8680   0.183E-03
   1 F= -.86552262E+03 E0= -.86551488E+03  d E =-.154826E-01  mag=    24.0000

 total charge
# of ion       s       p       d       f       tot
    1        1.928   5.312   0.342   6.111  13.693
   52        1.927   5.309   0.331   6.101  13.668
   53        1.927   5.309   0.331   6.101  13.668
   54        1.928   5.312   0.342   6.111  13.693

 magnetization (x)
# of ion       s       p       d       f       tot
    1       -0.032  -0.192   0.035   5.976   5.787
   52       -0.032  -0.193   0.034   5.973   5.783
   53       -0.032  -0.193   0.034   5.973   5.783
   54       -0.032  -0.192   0.035   5.976   5.787
```

With the density held, and LDAUU = 0.1 and LDAUJ = 0.1:

```
DAV:   5    -0.866136713140E+03   -0.46952E-07   -0.46626E-07  9270   0.353E-03
DAV:   6    -0.866136713171E+03   -0.30806E-07   -0.31271E-07  8970   0.264E-03
   1 F= -.86613671E+03 E0= -.86612861E+03  d E =-.161985E-01  mag=    24.0000

 total charge
# of ion       s       p       d       f       tot
    1        1.928   5.311   0.342   6.157  13.738
   52        1.927   5.309   0.331   6.093  13.660
   53        1.927   5.309   0.331   6.093  13.661
   54        1.928   5.311   0.342   6.101  13.682

 magnetization (x)
# of ion       s       p       d       f       tot
    1       -0.032  -0.192   0.035   6.019   5.830
   52       -0.032  -0.193   0.034   5.966   5.775
   53       -0.032  -0.193   0.034   5.966   5.775
   54       -0.032  -0.192   0.035   5.966   5.777
```

With the density held, and LDAUU = -0.1 and LDAUJ = -0.1:

```
DAV:   5    -0.864912891911E+03   -0.47374E-07   -0.47370E-07  9560   0.356E-03
DAV:   6    -0.864912891943E+03   -0.31643E-07   -0.31776E-07  9070   0.267E-03
   1 F= -.86491289E+03 E0= -.86490501E+03  d E =-.157555E-01  mag=    24.0000

 total charge
# of ion       s       p       d       f       tot
    1        1.928   5.312   0.342   6.069  13.651
   52        1.927   5.309   0.331   6.109  13.677
   53        1.927   5.309   0.331   6.108  13.676
   54        1.928   5.312   0.342   6.121  13.703

 magnetization (x)
# of ion       s       p       d       f       tot
    1       -0.032  -0.192   0.035   5.938   5.749
   52       -0.032  -0.192   0.034   5.981   5.791
   53       -0.032  -0.192   0.034   5.981   5.790
   54       -0.032  -0.192   0.035   5.986   5.797
```

Self-consistent, with LDAUU = 0.1 and LDAUJ = 0.1:

```
DAV:   9    -0.866134961957E+03   -0.24722E-06   -0.23551E-06  8780   0.832E-03    0.747E-01
DAV:  10    -0.866134963503E+03   -0.15462E-05   -0.34529E-06  8740   0.117E-02
   1 F= -.86613496E+03 E0= -.86612706E+03  d E =-.158148E-01  mag=    24.0000

spin component  1
  0.5962  0.0187 -0.1782 -0.0329  0.2724  0.0569 -0.1442
  0.0187  0.9698  0.0074  0.0017 -0.0150 -0.0019  0.0091
 -0.1782  0.0074  0.8741 -0.0116  0.1170  0.0243 -0.0523
 -0.0329  0.0017 -0.0116  0.9715  0.0265  0.0054 -0.0160
  0.2724 -0.0150  0.1170  0.0265  0.7703 -0.0428  0.1133
  0.0569 -0.0019  0.0243  0.0054 -0.0428  0.9671  0.0235
 -0.1442  0.0091 -0.0523 -0.0160  0.1133  0.0235  0.9087
spin component  2
  0.0187 -0.0010  0.0054  0.0007 -0.0063 -0.0013  0.0019
 -0.0010  0.0008  0.0002 -0.0006  0.0004  0.0018 -0.0002
  0.0054  0.0002  0.0076  0.0000 -0.0001 -0.0002 -0.0032
  0.0007 -0.0006  0.0000  0.0091 -0.0002 -0.0007  0.0013
 -0.0063  0.0004 -0.0001 -0.0002  0.0096  0.0010 -0.0068
 -0.0013  0.0018 -0.0002 -0.0007  0.0010  0.0060 -0.0016
  0.0019 -0.0002 -0.0032  0.0013 -0.0068 -0.0016  0.0161
```

The traces are 6.0577 + 0.0679 = 6.1256.

Self-consistent, with LDAUU = -0.1 and LDAUJ = -0.1:

```
DAV:  10    -0.864911258754E+03   -0.18215E-04   -0.57955E-05 14560   0.282E-02    0.214E+00
DAV:  11    -0.864911258366E+03    0.38809E-06   -0.14386E-05  8880   0.187E-02
   1 F= -.86491126E+03 E0= -.86490365E+03  d E =-.152165E-01  mag=    24.0000

spin component  1
  0.5920  0.0188 -0.1809 -0.0333  0.2758  0.0574 -0.1455
  0.0188  0.9691  0.0075  0.0017 -0.0151 -0.0019  0.0091
 -0.1809  0.0075  0.8713 -0.0118  0.1192  0.0247 -0.0531
 -0.0333  0.0017 -0.0118  0.9708  0.0269  0.0054 -0.0162
  0.2758 -0.0151  0.1192  0.0269  0.7666 -0.0433  0.1146
  0.0574 -0.0019  0.0247  0.0054 -0.0433  0.9664  0.0237
 -0.1455  0.0091 -0.0531 -0.0162  0.1146  0.0237  0.9078
spin component  2
  0.0194 -0.0011  0.0059  0.0008 -0.0070 -0.0014  0.0021
 -0.0011  0.0009  0.0002 -0.0006  0.0004  0.0018 -0.0002
  0.0059  0.0002  0.0081  0.0001 -0.0007 -0.0003 -0.0029
  0.0008 -0.0006  0.0001  0.0091 -0.0002 -0.0007  0.0013
 -0.0070  0.0004 -0.0007 -0.0002  0.0103  0.0012 -0.0070
 -0.0014  0.0018 -0.0003 -0.0007  0.0012  0.0061 -0.0016
  0.0021 -0.0002 -0.0029  0.0013 -0.0070 -0.0016  0.0160
```

The traces are 6.0440 + 0.0699 = 6.1139.

With the density held, and LDAUU = 0.05 and LDAUJ = 0.05:

```
DAV:   5    -0.865829089282E+03   -0.50408E-07   -0.50137E-07  8780   0.353E-03
DAV:   6    -0.865829089317E+03   -0.35106E-07   -0.35645E-07  8680   0.268E-03
   1 F= -.86582909E+03 E0= -.86582124E+03  d E =-.157069E-01  mag=    24.0000

 total charge
# of ion       s       p       d       f       tot
    1        1.928   5.311   0.342   6.133  13.715
   52        1.927   5.309   0.331   6.097  13.664
   53        1.927   5.309   0.331   6.097  13.665
   54        1.928   5.312   0.342   6.106  13.688

 magnetization (x)
# of ion       s       p       d       f       tot
    1       -0.032  -0.192   0.035   5.997   5.808
   52       -0.032  -0.193   0.034   5.970   5.779
   53       -0.032  -0.193   0.034   5.970   5.779
   54       -0.032  -0.192   0.035   5.971   5.782
```

With the density held, and LDAUU = -0.05 and LDAUJ = -0.05:

```
DAV:   5    -0.865217231244E+03   -0.53442E-07   -0.53347E-07  8760   0.361E-03
DAV:   6    -0.865217231281E+03   -0.37784E-07   -0.37731E-07  8690   0.273E-03
   1 F= -.86521723E+03 E0= -.86520948E+03  d E =-.155026E-01  mag=    24.0000

 total charge
# of ion       s       p       d       f       tot
    1        1.928   5.312   0.342   6.090  13.672
   52        1.927   5.309   0.331   6.105  13.673
   53        1.927   5.309   0.331   6.104  13.672
   54        1.928   5.312   0.342   6.116  13.698

 magnetization (x)
# of ion       s       p       d       f       tot
    1       -0.032  -0.192   0.035   5.957   5.768
   52       -0.032  -0.192   0.034   5.977   5.787
   53       -0.032  -0.193   0.034   5.977   5.786
   54       -0.032  -0.192   0.035   5.981   5.792
```

Self-consistent, with LDAUU = 0.05 and LDAUJ = 0.05:

```
DAV:   9    -0.865828663323E+03    0.23205E-05   -0.27198E-06  8680   0.118E-02    0.319E-01
DAV:  10    -0.865828659361E+03    0.39620E-05   -0.26206E-06  8680   0.907E-03
   1 F= -.86582866E+03 E0= -.86582082E+03  d E =-.156773E-01  mag=    24.0000

spin component  1
  0.5948  0.0188 -0.1791 -0.0331  0.2735  0.0571 -0.1447
  0.0188  0.9698  0.0074  0.0017 -0.0150 -0.0019  0.0091
 -0.1791  0.0074  0.8733 -0.0117  0.1178  0.0244 -0.0526
 -0.0331  0.0017 -0.0117  0.9714  0.0266  0.0054 -0.0161
  0.2735 -0.0150  0.1178  0.0266  0.7692 -0.0430  0.1137
  0.0571 -0.0019  0.0244  0.0054 -0.0430  0.9670  0.0236
 -0.1447  0.0091 -0.0526 -0.0161  0.1137  0.0236  0.9085
spin component  2
  0.0190 -0.0010  0.0056  0.0007 -0.0065 -0.0013  0.0019
 -0.0010  0.0008  0.0002 -0.0006  0.0004  0.0018 -0.0002
  0.0056  0.0002  0.0078  0.0000 -0.0003 -0.0002 -0.0031
  0.0007 -0.0006  0.0000  0.0091 -0.0002 -0.0007  0.0013
 -0.0065  0.0004 -0.0003 -0.0002  0.0098  0.0011 -0.0069
 -0.0013  0.0018 -0.0002 -0.0007  0.0011  0.0060 -0.0016
  0.0019 -0.0002 -0.0031  0.0013 -0.0069 -0.0016  0.0161
```

The traces are 6.0540 + 0.0686 = 6.1226.

Self-consistent, with LDAUU = -0.05 and LDAUJ = -0.05:

```
DAV:   9    -0.865216825610E+03    0.68748E-06   -0.23917E-06  8680   0.110E-02    0.343E-01
DAV:  10    -0.865216827196E+03   -0.15858E-05   -0.28565E-06  8680   0.989E-03
   1 F= -.86521683E+03 E0= -.86520918E+03  d E =-.152936E-01  mag=    24.0000

spin component  1
  0.5920  0.0188 -0.1816 -0.0333  0.2762  0.0576 -0.1454
  0.0188  0.9695  0.0075  0.0017 -0.0151 -0.0019  0.0091
 -0.1816  0.0075  0.8713 -0.0119  0.1199  0.0248 -0.0534
 -0.0333  0.0017 -0.0119  0.9712  0.0268  0.0055 -0.0161
  0.2762 -0.0151  0.1199  0.0268  0.7665 -0.0434  0.1145
  0.0576 -0.0019  0.0248  0.0055 -0.0434  0.9667  0.0237
 -0.1454  0.0091 -0.0534 -0.0161  0.1145  0.0237  0.9083
spin component  2
  0.0190 -0.0010  0.0057  0.0007 -0.0067 -0.0014  0.0019
 -0.0010  0.0008  0.0002 -0.0006  0.0004  0.0018 -0.0002
  0.0057  0.0002  0.0079  0.0001 -0.0005 -0.0003 -0.0030
  0.0007 -0.0006  0.0001  0.0091 -0.0002 -0.0007  0.0013
 -0.0067  0.0004 -0.0005 -0.0002  0.0100  0.0011 -0.0069
 -0.0014  0.0018 -0.0003 -0.0007  0.0011  0.0060 -0.0016
  0.0019 -0.0002 -0.0030  0.0013 -0.0069 -0.0016  0.0159
```

The traces are 6.0455 + 0.0687 = 6.1142.

With the density held, and LDAUU = 0.1 and LDAUJ = -0.1:

```
DAV:   5    -0.866122971702E+03   -0.47185E-07   -0.47542E-07  9560   0.357E-03
DAV:   6    -0.866122971735E+03   -0.32785E-07   -0.31885E-07  9070   0.267E-03
   1 F= -.86612297E+03 E0= -.86611487E+03  d E =-.161985E-01  mag=    24.0000

 total charge
# of ion       s       p       d       f       tot
    1        1.928   5.311   0.342   6.154  13.735
   52        1.927   5.309   0.331   6.093  13.660
   53        1.927   5.309   0.331   6.093  13.661
   54        1.928   5.311   0.342   6.101  13.682

 magnetization (x)
# of ion       s       p       d       f       tot
    1       -0.032  -0.192   0.035   6.022   5.833
   52       -0.032  -0.193   0.034   5.966   5.775
   53       -0.032  -0.193   0.034   5.966   5.775
   54       -0.032  -0.192   0.035   5.966   5.777
```

With the density held, and LDAUU = -0.1 and LDAUJ = 0.1:

```
DAV:   5    -0.864926633348E+03   -0.46493E-07   -0.46454E-07  9270   0.352E-03
DAV:   6    -0.864926633379E+03   -0.31716E-07   -0.31162E-07  8970   0.264E-03
   1 F= -.86492663E+03 E0= -.86491876E+03  d E =-.157555E-01  mag=    24.0000

 total charge
# of ion       s       p       d       f       tot
    1        1.928   5.312   0.342   6.072  13.654
   52        1.927   5.309   0.331   6.109  13.677
   53        1.927   5.309   0.331   6.108  13.676
   54        1.928   5.312   0.342   6.121  13.702

 magnetization (x)
# of ion       s       p       d       f       tot
    1       -0.032  -0.192   0.035   5.935   5.746
   52       -0.032  -0.192   0.034   5.981   5.791
   53       -0.032  -0.192   0.034   5.981   5.790
   54       -0.032  -0.192   0.035   5.986   5.797
```

Self-consistent, with LDAUU = 0.1 and LDAUJ = -0.1:

```
DAV:   9    -0.866121495463E+03    0.40147E-05   -0.18505E-05  9840   0.229E-02    0.100E+00
DAV:  10    -0.866121496918E+03   -0.14548E-05   -0.86676E-06  9200   0.129E-02
   1 F= -.86612150E+03 E0= -.86611349E+03  d E =-.160226E-01  mag=    24.0000

spin component  1
  0.5973  0.0187 -0.1774 -0.0329  0.2715  0.0567 -0.1439
  0.0187  0.9700  0.0074  0.0017 -0.0149 -0.0019  0.0091
 -0.1774  0.0074  0.8745 -0.0116  0.1163  0.0242 -0.0520
 -0.0329  0.0017 -0.0116  0.9716  0.0264  0.0054 -0.0160
  0.2715 -0.0149  0.1163  0.0264  0.7712 -0.0427  0.1130
  0.0567 -0.0019  0.0242  0.0054 -0.0427  0.9672  0.0235
 -0.1439  0.0091 -0.0520 -0.0160  0.1130  0.0235  0.9089
spin component  2
  0.0178 -0.0010  0.0051  0.0007 -0.0059 -0.0012  0.0017
 -0.0010  0.0007  0.0002 -0.0005  0.0004  0.0017 -0.0002
  0.0051  0.0002  0.0074  0.0000 -0.0000 -0.0002 -0.0031
  0.0007 -0.0005  0.0000  0.0088 -0.0001 -0.0007  0.0013
 -0.0059  0.0004 -0.0000 -0.0001  0.0092  0.0010 -0.0065
 -0.0012  0.0017 -0.0002 -0.0007  0.0010  0.0058 -0.0015
  0.0017 -0.0002 -0.0031  0.0013 -0.0065 -0.0015  0.0154
```

The traces are 6.0607 + 0.0651 = 6.1258.

Self-consistent, with LDAUU = -0.1 and LDAUJ = 0.1:

```
DAV:   9    -0.864925286724E+03   -0.41384E-06   -0.52248E-06  9080   0.139E-02    0.262E-01
DAV:  10    -0.864925300031E+03   -0.13307E-04   -0.38815E-05 11360   0.311E-02
   1 F= -.86492530E+03 E0= -.86491779E+03  d E =-.150272E-01  mag=    24.0000

spin component  1
  0.5893  0.0189 -0.1840 -0.0335  0.2788  0.0580 -0.1462
  0.0189  0.9697  0.0076  0.0017 -0.0152 -0.0019  0.0091
 -0.1840  0.0076  0.8695 -0.0120  0.1217  0.0252 -0.0540
 -0.0335  0.0017 -0.0120  0.9713  0.0270  0.0055 -0.0162
  0.2788 -0.0152  0.1217  0.0270  0.7643 -0.0439  0.1154
  0.0580 -0.0019  0.0252  0.0055 -0.0439  0.9668  0.0239
 -0.1462  0.0091 -0.0540 -0.0162  0.1154  0.0239  0.9080
spin component  2
  0.0200 -0.0011  0.0062  0.0008 -0.0072 -0.0014  0.0021
 -0.0011  0.0008  0.0002 -0.0006  0.0004  0.0018 -0.0002
  0.0062  0.0002  0.0083  0.0001 -0.0006 -0.0003 -0.0030
  0.0008 -0.0006  0.0001  0.0093 -0.0002 -0.0007  0.0014
 -0.0072  0.0004 -0.0006 -0.0002  0.0105  0.0012 -0.0072
 -0.0014  0.0018 -0.0003 -0.0007  0.0012  0.0062 -0.0016
  0.0021 -0.0002 -0.0030  0.0014 -0.0072 -0.0016  0.0166
```

The traces are 6.0389 + 0.0717 = 6.1106.

For shifts of ±0.1 eV, χ₀ = (6.157 − 6.069) / 0.2 = 0.44000 and χ = (6.1256 − 6.1139) / 0.2 = 0.05850 electrons per eV. So U = 1/χ − 1/χ₀ = 17.09 − 2.27 = 14.82 eV, which the rounding of the printed numbers leaves uncertain by 0.22.

The energy falls by Nα + χα²/2, so the last cycles' energies give the same quantities by another road: χ₀ = (2 × (-865.5226166) − (-866.1367132) − (-864.9128919)) / 0.1² = 0.43719, and χ = (2 × (-865.5226162) − (-866.1349635) − (-864.9112584)) / 0.1² = 0.09894. From these U = 7.82 eV.

For shifts of ±0.05 eV, χ₀ = (6.133 − 6.090) / 0.1 = 0.43000 and χ = (6.1226 − 6.1142) / 0.1 = 0.08400 electrons per eV. So U = 1/χ − 1/χ₀ = 11.90 − 2.33 = 9.58 eV, which the rounding of the printed numbers leaves uncertain by 0.22.

The energy falls by Nα + χα²/2, so the last cycles' energies give the same quantities by another road: χ₀ = (2 × (-865.5226166) − (-865.8290893) − (-865.2172313)) / 0.05² = 0.43496, and χ = (2 × (-865.5226162) − (-865.8286594) − (-865.2168272)) / 0.05² = 0.10164. From these U = 7.54 eV.

For Hund's J the two spins are counted apart. With the density held they are half the sum and half the difference of the charge and the moment.

| Run | Lowering of ↑ (eV) | Of ↓ (eV) | ↑ electrons | ↓ electrons |
| --- | --- | --- | --- | --- |
| bare | 0.1 | 0.1 | 6.0880 | 0.0690 |
| bare | -0.1 | -0.1 | 6.0035 | 0.0655 |
| bare | 0.1 | -0.1 | 6.0880 | 0.0660 |
| bare | -0.1 | 0.1 | 6.0035 | 0.0685 |
| screened | 0.1 | 0.1 | 6.0577 | 0.0679 |
| screened | -0.1 | -0.1 | 6.0440 | 0.0699 |
| screened | 0.1 | -0.1 | 6.0607 | 0.0651 |
| screened | -0.1 | 0.1 | 6.0389 | 0.0717 |

Half the sum of the two kinds of shift's slopes is the answer to ↑ alone, and half their difference that to ↓ alone. With a row for each spin that answers and a column for each that is shifted, χ₀ = [[0.4225, 0.0000], [0.0025, 0.0150]] and χ = [[0.0887, -0.0202], [-0.0215, 0.0115]]. Moving the printed numbers at random by their rounding moves J by more than 0.3 eV, so these matrices give none.

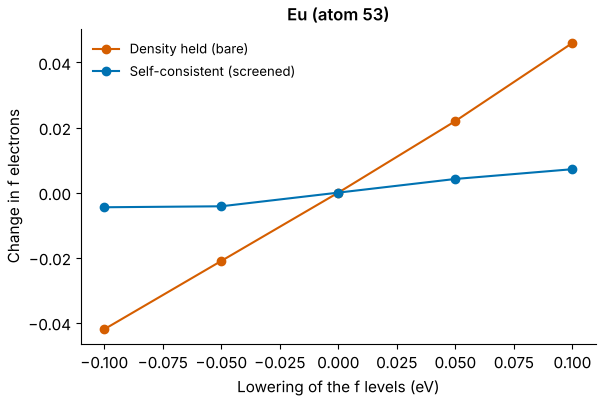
The electrons that one atom's shell gains as its levels are lowered, in the cell of 54 atoms. U is the inverse slope of the screened line less that of the bare one.

### Results of the linear response

Eu (atom 53) has U = 7.82 eV in the cell of 54 atoms, from the energies, since the counts have too few digits. Its errors are 7.00 eV from the difference between counts and energies, 0.28 eV from halving the shift (by the energies), or 7.01 eV in quadrature.

## The U that is adopted

All of this crystal's polymorphs share one U for each element, so that their results can be compared. It was fixed on polymorph S1, and is rounded to 0.1 eV. Eu takes the U that matches HSE06's gap, since an f shell bonds little, and its U mainly places its levels.

| Element | U (eV) | Fixed by |
| --- | --- | --- |
| Eu | 6.7 | HSE06's gap |

## Wall times of this state's scan and responses

```
VASP, r²SCAN+U at U = 4 eV, begun from free atoms: 54 atoms, 2×2×1 k-mesh, 4307 s with any restarts, on 60 CPU cores (AMD EPYC)
VASP, r²SCAN+U at U = 2 eV, begun from another U's orbitals: 54 atoms, 2×2×1 k-mesh, 554 s with any restarts, on 60 CPU cores (AMD EPYC)
VASP, r²SCAN+U at U = 0 eV, begun from another U's orbitals: 54 atoms, 2×2×1 k-mesh, 873 s with any restarts, on 60 CPU cores (AMD EPYC)
VASP, r²SCAN+U at U = 6 eV, begun from another U's orbitals: 54 atoms, 2×2×1 k-mesh, 464 s with any restarts, on 60 CPU cores (AMD EPYC)
VASP, r²SCAN+U at U = 8 eV, begun from another U's orbitals: 54 atoms, 2×2×1 k-mesh, 432 s with any restarts, on 60 CPU cores (AMD EPYC)
VASP, r²SCAN+U at U = 10 eV, begun from another U's orbitals: 54 atoms, 2×2×1 k-mesh, 482 s with any restarts, on 60 CPU cores (AMD EPYC)
VASP, r²SCAN's ground state, from free atoms: 54 atoms, 3×3×3 k-mesh, 8072 s with any restarts, on 60 CPU cores (AMD EPYC)
VASP, r²SCAN, with the density held, after a shift of 0 eV on atom 53: 54 atoms, 3×3×3 k-mesh, 150 s with any restarts, on 60 CPU cores (AMD EPYC)
VASP, r²SCAN, with the density held, after a shift of 0.1 eV on atom 53: 54 atoms, 3×3×3 k-mesh, 170 s with any restarts, on 60 CPU cores (AMD EPYC)
VASP, r²SCAN, with the density held, after a shift of -0.1 eV on atom 53: 54 atoms, 3×3×3 k-mesh, 162 s with any restarts, on 60 CPU cores (AMD EPYC)
VASP, r²SCAN, self-consistent, after a shift of 0.1 eV on atom 53: 54 atoms, 3×3×3 k-mesh, 288 s with any restarts, on 60 CPU cores (AMD EPYC)
VASP, r²SCAN, self-consistent, after a shift of -0.1 eV on atom 53: 54 atoms, 3×3×3 k-mesh, 298 s with any restarts, on 60 CPU cores (AMD EPYC)
VASP, r²SCAN, with the density held, after a shift of 0.05 eV on atom 53: 54 atoms, 3×3×3 k-mesh, 114 s with any restarts, on 60 CPU cores (AMD EPYC)
VASP, r²SCAN, with the density held, after a shift of -0.05 eV on atom 53: 54 atoms, 3×3×3 k-mesh, 113 s with any restarts, on 60 CPU cores (AMD EPYC)
VASP, r²SCAN, self-consistent, after a shift of 0.05 eV on atom 53: 54 atoms, 3×3×3 k-mesh, 239 s with any restarts, on 60 CPU cores (AMD EPYC)
VASP, r²SCAN, self-consistent, after a shift of -0.05 eV on atom 53: 54 atoms, 3×3×3 k-mesh, 290 s with any restarts, on 60 CPU cores (AMD EPYC)
VASP, r²SCAN, with the density held, after opposite shifts of 0.1 eV on atom 53: 54 atoms, 3×3×3 k-mesh, 199 s with any restarts, on 60 CPU cores (AMD EPYC)
VASP, r²SCAN, with the density held, after opposite shifts of -0.1 eV on atom 53: 54 atoms, 3×3×3 k-mesh, 217 s with any restarts, on 60 CPU cores (AMD EPYC)
VASP, r²SCAN, self-consistent, after opposite shifts of 0.1 eV on atom 53: 54 atoms, 3×3×3 k-mesh, 360 s with any restarts, on 60 CPU cores (AMD EPYC)
VASP, r²SCAN, self-consistent, after opposite shifts of -0.1 eV on atom 53: 54 atoms, 3×3×3 k-mesh, 348 s with any restarts, on 60 CPU cores (AMD EPYC)
VASP, HSE06, begun from r²SCAN+U's orbitals: 54 atoms, 2×2×1 k-mesh, 4435 s with any restarts, on 32 CPU cores (AMD EPYC)
```

## Limits

The open shells' moments start parallel. That need not be the lowest spin order, so gaps in another order or on another k-mesh will differ. There is no spin–orbit coupling, and the atoms are held where r²SCAN+rVV10 put them. The runs leave out rVV10. A U belongs to the projectors on which it acts, here those of VASP's Eu_h, and doesn't carry over to another code or another PAW file. Plain r²SCAN makes this state a metal. On so few k-points a small gap may be only a spacing of levels. The linear response includes the refilling of levels. Only the atoms named were shifted. Any other kind of site may answer differently, which the errors leave out. A matched U is a fit to HSE06, and the linear response's is a curvature of r²SCAN's energy, so the two need not agree, and neither's error covers their difference. The response is from one cell only, whose size is untested, for Eu (atom 53). The response's U is taken from the energies, as the counts have too few digits, for Eu (atom 53). No U of the scan gives Eu the moment that it has in HSE06.
